# The melt: density, structure, diffusion and viscosity: ThMn3Re2, polymorph F1

ThMn3Re2 is treated as an alloy, with no charges.

Classical molecular dynamics of the melt in the open learned potential PET-OMat (pet-omat-s v1.0.0), which learned PBE and PBE+U, with diffusion from mean squared displacements and viscosity from the Green–Kubo relation. A melt has no memory of a polymorph, so this holds for the composition. The box holds 144 atoms for 41 ps, so the melt cannot part into two liquids or lose a gas as a real one might, and diffusion in so small a box is somewhat too slow. The nuclei are classical, and the potential has no explicit electrons. PET-OMat has no spin–orbit coupling, and no bar covers that. The atomic mass is taken as 232 for Th, and the heat and damage of radioactive decay are left out.

A box of 144 atoms was melted at 2945 K and drawn out into a cube. Copies were run at 1.05, 1.2 and 1.35 times 2180 K, from which a slab of polymorph F1 showed signs of melting beside its melt in the runs on the crystal. The melting point may lie well below that. Each settled for 6 ps and was measured for 10 ps at zero pressure, and then ran for 25 ps at its mean volume with a weak thermostat. The time step was 3 fs.

A run is left out if it swelled to over 2.5 times the volume of the crystal at rest, as when something boils off, or if its volume drifted steadily by over 6% from the first three tenths of the measured stretch to the last three. So is any run hotter than one that swelled.

| T (K) | Volume over the crystal's | Drift (%) | Kept |
| --- | --- | --- | --- |
| 2290 | 1.12 ± 0.01 | -0.2 | yes |
| 2620 | 1.13 ± 0.01 | 0.6 | yes |
| 2940 | 1.14 ± 0.01 | 1.6 | yes |

## Density and heat capacity

The enthalpy is measured from the crystal at rest, whose volume is 15.87 Å³ per atom. Errors are from five blocks, and are doubled, since a melt's blocks are correlated. The density is 1.66054 × 128.211/V, where 128.211 is the mean atomic mass.

| T set (K) | T found (K) | Enthalpy (meV/atom) | V (Å³/atom) | Density (g/cm³) |
| --- | --- | --- | --- | --- |
| 2290 | 2306 | 903.8 ± 10.9 | 17.81 ± 0.09 | 11.956 ± 0.057 |
| 2620 | 2651 | 1009.8 ± 10.4 | 17.96 ± 0.06 | 11.857 ± 0.039 |
| 2940 | 2921 | 1095.0 ± 28.5 | 18.16 ± 0.15 | 11.722 ± 0.096 |

A melt that is still settling, or boiling, shows a drift. These are successive tenths of each measured stretch, as the enthalpy and V.

| Tenth | 2290 K | 2620 K | 2940 K |
| --- | --- | --- | --- |
| 1 | 881.6, 17.86 | 1004.1, 17.92 | 1096.6, 18.09 |
| 2 | 890.8, 17.93 | 1011.6, 17.98 | 1052.1, 17.98 |
| 3 | 917.1, 17.88 | 1022.2, 17.79 | 1059.4, 18.05 |
| 4 | 922.5, 17.83 | 982.2, 17.89 | 1086.0, 18.19 |
| 5 | 912.3, 17.72 | 1000.4, 17.97 | 1071.9, 18.04 |
| 6 | 909.3, 17.63 | 1004.5, 17.96 | 1069.6, 18.12 |
| 7 | 892.4, 17.70 | 1019.7, 18.00 | 1115.7, 18.10 |
| 8 | 908.8, 17.71 | 1002.5, 18.06 | 1102.6, 18.11 |
| 9 | 898.7, 17.94 | 1009.2, 17.88 | 1113.4, 18.24 |
| 10 | 907.4, 17.90 | 1039.0, 18.10 | 1168.3, 18.62 |

A straight line's slope is Σ (T − T̄) y / Σ (T − T̄)², with the temperatures found, and its error is from the points' errors or their scatter, whichever is larger. With y = ln V the expansion is 6.03/190050 = 32 ± 15 × 10⁻⁶/K, and with y the enthalpy the heat capacity is 59041/190050 = 0.3107 meV/K per atom, or 3.61 ± 0.56 k.

## Structure

g(r) is the density of one element's atoms at a distance r from another's, over their mean density. It was gathered in steps of 0.05 Å, and is printed in steps of 0.1 Å from the first that isn't empty.

At 2290 K:

| r (Å) | Mn–Mn | Mn–Re | Mn–Th | Re–Re | Re–Th | Th–Th |
| --- | --- | --- | --- | --- | --- | --- |
| 1.85 | 0.06 | 0 | 0 | 0 | 0 | 0 |
| 1.95 | 0.28 | 0 | 0 | 0 | 0 | 0 |
| 2.05 | 0.77 | 0.06 | 0 | 0 | 0 | 0 |
| 2.15 | 1.41 | 0.33 | 0.01 | 0.02 | 0 | 0 |
| 2.25 | 2.00 | 1.06 | 0.09 | 0.13 | 0 | 0 |
| 2.35 | 2.46 | 1.76 | 0.19 | 0.89 | 0 | 0 |
| 2.45 | 2.54 | 2.34 | 0.38 | 2.08 | 0.04 | 0 |
| 2.55 | 2.61 | 2.50 | 0.66 | 3.01 | 0.18 | 0 |
| 2.65 | 2.08 | 2.51 | 0.97 | 3.06 | 0.47 | 0 |
| 2.75 | 1.77 | 2.25 | 1.42 | 2.91 | 0.96 | 0 |
| 2.85 | 1.49 | 1.85 | 1.66 | 2.44 | 1.40 | 0.04 |
| 2.95 | 1.18 | 1.42 | 1.88 | 1.90 | 2.00 | 0.24 |
| 3.05 | 0.98 | 1.09 | 1.96 | 1.42 | 2.08 | 0.45 |
| 3.15 | 0.80 | 0.84 | 1.90 | 1.09 | 2.18 | 0.83 |
| 3.25 | 0.70 | 0.69 | 1.81 | 0.84 | 2.12 | 1.26 |
| 3.35 | 0.61 | 0.54 | 1.66 | 0.59 | 1.98 | 1.57 |
| 3.45 | 0.51 | 0.51 | 1.33 | 0.51 | 1.87 | 1.80 |
| 3.55 | 0.62 | 0.46 | 1.19 | 0.45 | 1.56 | 2.27 |
| 3.65 | 0.63 | 0.49 | 0.97 | 0.47 | 1.21 | 2.29 |
| 3.75 | 0.68 | 0.52 | 0.83 | 0.46 | 1.09 | 2.19 |
| 3.85 | 0.77 | 0.61 | 0.70 | 0.44 | 0.86 | 1.96 |
| 3.95 | 0.81 | 0.69 | 0.67 | 0.55 | 0.68 | 1.78 |
| 4.05 | 0.92 | 0.82 | 0.58 | 0.59 | 0.69 | 1.31 |
| 4.15 | 1.04 | 0.91 | 0.56 | 0.80 | 0.60 | 1.13 |
| 4.25 | 1.09 | 1.03 | 0.58 | 0.84 | 0.58 | 0.93 |
| 4.35 | 1.11 | 1.08 | 0.64 | 0.98 | 0.59 | 0.76 |
| 4.45 | 1.16 | 1.18 | 0.65 | 1.08 | 0.61 | 0.71 |
| 4.55 | 1.18 | 1.18 | 0.74 | 1.08 | 0.66 | 0.62 |
| 4.65 | 1.19 | 1.20 | 0.85 | 1.10 | 0.77 | 0.62 |
| 4.75 | 1.23 | 1.22 | 0.93 | 1.23 | 0.78 | 0.57 |
| 4.85 | 1.15 | 1.20 | 1.01 | 1.19 | 0.96 | 0.63 |
| 4.95 | 1.10 | 1.17 | 1.07 | 1.18 | 1.01 | 0.69 |
| 5.05 | 1.12 | 1.16 | 1.15 | 1.15 | 1.08 | 0.66 |
| 5.15 | 1.01 | 1.08 | 1.18 | 1.14 | 1.23 | 0.78 |
| 5.25 | 1.00 | 1.05 | 1.19 | 1.06 | 1.20 | 0.84 |
| 5.35 | 0.97 | 1.03 | 1.20 | 1.03 | 1.20 | 0.87 |
| 5.45 | 0.96 | 1.01 | 1.20 | 0.93 | 1.26 | 0.96 |
| 5.55 | 0.91 | 0.97 | 1.14 | 0.94 | 1.24 | 1.02 |
| 5.65 | 0.90 | 0.94 | 1.11 | 0.93 | 1.22 | 1.12 |
| 5.75 | 0.89 | 0.89 | 1.06 | 0.88 | 1.12 | 1.24 |
| 5.85 | 0.90 | 0.87 | 1.05 | 0.88 | 1.11 | 1.18 |
| 5.95 | 0.91 | 0.88 | 1.01 | 0.88 | 1.03 | 1.11 |

At 2620 K:

| r (Å) | Mn–Mn | Mn–Re | Mn–Th | Re–Re | Re–Th | Th–Th |
| --- | --- | --- | --- | --- | --- | --- |
| 1.85 | 0.09 | 0 | 0 | 0 | 0 | 0 |
| 1.95 | 0.30 | 0.01 | 0 | 0 | 0 | 0 |
| 2.05 | 0.81 | 0.10 | 0 | 0 | 0 | 0 |
| 2.15 | 1.37 | 0.46 | 0.03 | 0.01 | 0 | 0 |
| 2.25 | 1.92 | 1.16 | 0.09 | 0.23 | 0 | 0 |
| 2.35 | 2.11 | 1.97 | 0.24 | 0.95 | 0.01 | 0 |
| 2.45 | 2.20 | 2.46 | 0.42 | 1.89 | 0.07 | 0 |
| 2.55 | 2.04 | 2.64 | 0.70 | 2.65 | 0.17 | 0 |
| 2.65 | 1.78 | 2.51 | 1.08 | 2.96 | 0.47 | 0 |
| 2.75 | 1.61 | 2.21 | 1.47 | 2.43 | 0.94 | 0.01 |
| 2.85 | 1.37 | 1.79 | 1.93 | 2.05 | 1.44 | 0.07 |
| 2.95 | 1.11 | 1.48 | 2.07 | 1.66 | 1.92 | 0.24 |
| 3.05 | 0.86 | 1.14 | 2.13 | 1.22 | 2.30 | 0.44 |
| 3.15 | 0.72 | 0.85 | 2.09 | 0.90 | 2.26 | 0.79 |
| 3.25 | 0.69 | 0.73 | 1.88 | 0.76 | 2.12 | 0.84 |
| 3.35 | 0.61 | 0.66 | 1.73 | 0.59 | 2.00 | 1.35 |
| 3.45 | 0.53 | 0.56 | 1.46 | 0.53 | 1.86 | 1.54 |
| 3.55 | 0.59 | 0.54 | 1.19 | 0.46 | 1.54 | 1.68 |
| 3.65 | 0.54 | 0.54 | 1.02 | 0.46 | 1.29 | 1.95 |
| 3.75 | 0.67 | 0.54 | 0.92 | 0.44 | 1.08 | 1.96 |
| 3.85 | 0.72 | 0.65 | 0.83 | 0.49 | 0.93 | 1.51 |
| 3.95 | 0.80 | 0.67 | 0.66 | 0.57 | 0.76 | 1.47 |
| 4.05 | 0.88 | 0.82 | 0.67 | 0.68 | 0.75 | 1.31 |
| 4.15 | 0.92 | 0.91 | 0.61 | 0.74 | 0.63 | 1.01 |
| 4.25 | 0.98 | 0.99 | 0.65 | 0.91 | 0.59 | 1.00 |
| 4.35 | 1.06 | 1.10 | 0.70 | 1.02 | 0.65 | 0.89 |
| 4.45 | 1.05 | 1.11 | 0.76 | 1.08 | 0.68 | 0.59 |
| 4.55 | 1.18 | 1.14 | 0.81 | 1.11 | 0.67 | 0.53 |
| 4.65 | 1.15 | 1.18 | 0.87 | 1.12 | 0.75 | 0.55 |
| 4.75 | 1.09 | 1.17 | 0.94 | 1.20 | 0.84 | 0.62 |
| 4.85 | 1.14 | 1.14 | 1.04 | 1.14 | 0.91 | 0.51 |
| 4.95 | 1.11 | 1.13 | 1.11 | 1.14 | 0.99 | 0.59 |
| 5.05 | 1.09 | 1.14 | 1.12 | 1.14 | 1.13 | 0.71 |
| 5.15 | 1.09 | 1.07 | 1.16 | 1.13 | 1.12 | 0.77 |
| 5.25 | 1.06 | 1.05 | 1.19 | 1.08 | 1.16 | 0.89 |
| 5.35 | 0.97 | 1.03 | 1.19 | 0.98 | 1.20 | 0.93 |
| 5.45 | 0.99 | 0.99 | 1.14 | 1.01 | 1.16 | 1.15 |
| 5.55 | 0.99 | 0.98 | 1.12 | 0.95 | 1.19 | 1.23 |
| 5.65 | 0.91 | 0.97 | 1.12 | 0.98 | 1.09 | 1.24 |
| 5.75 | 0.89 | 0.94 | 1.06 | 0.97 | 1.08 | 1.17 |
| 5.85 | 0.93 | 0.93 | 1.01 | 0.95 | 1.15 | 1.31 |
| 5.95 | 0.92 | 0.94 | 0.97 | 0.92 | 1.02 | 1.13 |

At 2940 K:

| r (Å) | Mn–Mn | Mn–Re | Mn–Th | Re–Re | Re–Th | Th–Th |
| --- | --- | --- | --- | --- | --- | --- |
| 1.75 | 0.01 | 0 | 0 | 0 | 0 | 0 |
| 1.85 | 0.16 | 0 | 0 | 0 | 0 | 0 |
| 1.95 | 0.53 | 0.03 | 0 | 0 | 0 | 0 |
| 2.05 | 0.93 | 0.17 | 0.01 | 0 | 0 | 0 |
| 2.15 | 1.34 | 0.67 | 0.04 | 0.05 | 0 | 0 |
| 2.25 | 1.90 | 1.33 | 0.13 | 0.45 | 0 | 0 |
| 2.35 | 2.02 | 1.95 | 0.34 | 1.15 | 0.06 | 0 |
| 2.45 | 1.95 | 2.37 | 0.60 | 2.07 | 0.08 | 0 |
| 2.55 | 1.90 | 2.48 | 0.90 | 2.49 | 0.29 | 0 |
| 2.65 | 1.71 | 2.29 | 1.16 | 2.56 | 0.76 | 0.05 |
| 2.75 | 1.51 | 1.95 | 1.47 | 2.31 | 1.21 | 0.05 |
| 2.85 | 1.21 | 1.74 | 1.73 | 1.89 | 1.44 | 0.13 |
| 2.95 | 1.16 | 1.43 | 1.98 | 1.48 | 1.79 | 0.26 |
| 3.05 | 0.88 | 1.17 | 1.77 | 1.29 | 2.04 | 0.61 |
| 3.15 | 0.83 | 0.97 | 1.85 | 0.94 | 2.15 | 0.92 |
| 3.25 | 0.78 | 0.83 | 1.76 | 0.83 | 1.95 | 1.09 |
| 3.35 | 0.70 | 0.71 | 1.55 | 0.64 | 1.93 | 1.41 |
| 3.45 | 0.63 | 0.63 | 1.40 | 0.57 | 1.64 | 1.66 |
| 3.55 | 0.61 | 0.61 | 1.25 | 0.54 | 1.44 | 1.78 |
| 3.65 | 0.68 | 0.58 | 1.02 | 0.57 | 1.28 | 1.71 |
| 3.75 | 0.73 | 0.63 | 0.98 | 0.48 | 0.99 | 1.55 |
| 3.85 | 0.76 | 0.66 | 0.82 | 0.56 | 0.94 | 1.69 |
| 3.95 | 0.81 | 0.76 | 0.74 | 0.65 | 0.82 | 1.12 |
| 4.05 | 0.88 | 0.82 | 0.71 | 0.68 | 0.73 | 1.32 |
| 4.15 | 0.96 | 0.89 | 0.73 | 0.74 | 0.69 | 1.17 |
| 4.25 | 1.00 | 0.94 | 0.73 | 0.97 | 0.67 | 1.00 |
| 4.35 | 1.07 | 0.99 | 0.75 | 0.94 | 0.69 | 0.76 |
| 4.45 | 1.07 | 1.06 | 0.79 | 1.07 | 0.74 | 0.68 |
| 4.55 | 1.06 | 1.12 | 0.83 | 1.11 | 0.76 | 0.58 |
| 4.65 | 1.11 | 1.11 | 0.85 | 1.08 | 0.85 | 0.68 |
| 4.75 | 1.11 | 1.14 | 0.97 | 1.10 | 0.86 | 0.67 |
| 4.85 | 1.09 | 1.14 | 1.00 | 1.10 | 0.92 | 0.62 |
| 4.95 | 1.13 | 1.14 | 1.06 | 1.17 | 1.06 | 0.83 |
| 5.05 | 1.09 | 1.13 | 1.06 | 1.19 | 1.14 | 0.88 |
| 5.15 | 1.08 | 1.08 | 1.07 | 1.11 | 1.09 | 0.84 |
| 5.25 | 1.01 | 1.04 | 1.10 | 1.11 | 1.15 | 0.94 |
| 5.35 | 1.02 | 1.04 | 1.11 | 1.06 | 1.16 | 1.01 |
| 5.45 | 0.99 | 1.03 | 1.09 | 0.99 | 1.09 | 1.10 |
| 5.55 | 0.96 | 0.99 | 1.15 | 0.95 | 1.17 | 0.97 |
| 5.65 | 1.00 | 0.92 | 1.07 | 0.92 | 1.12 | 1.15 |
| 5.75 | 0.94 | 0.92 | 1.07 | 0.94 | 1.09 | 1.25 |
| 5.85 | 0.93 | 0.96 | 0.99 | 0.89 | 1.04 | 1.16 |
| 5.95 | 0.95 | 0.95 | 1.00 | 0.91 | 1.00 | 1.20 |

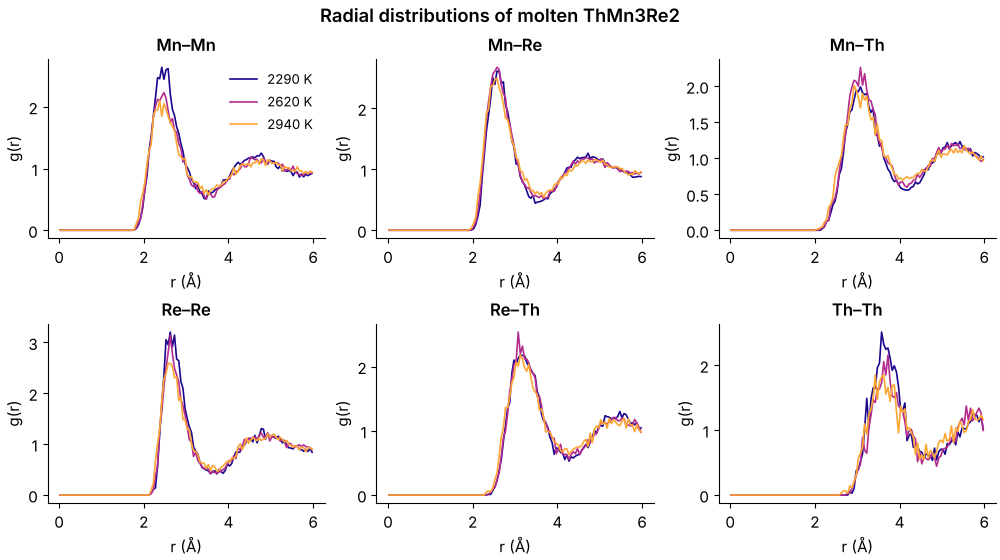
The radial distribution of each pair of elements in molten ThMn3Re2, at 2290, 2620 and 2940 K.

The number of neighbours is the integral of 4πr²ρ g(r) out to the minimum after the first peak, on the finer steps. A peak under 0.8 doesn't count, and a pair is left out unless g(r), smoothed, then falls to under 1 and under 0.6 of the peak within the range gathered.

| T (K) | Pair | Peak (Å) | Height | Minimum (Å) | Of the second round the first | Of the first round the second |
| --- | --- | --- | --- | --- | --- | --- |
| 2290 | Mn–Mn | 2.43 | 2.6 | 3.45 | 5.35 | 5.35 |
| 2620 | Mn–Mn | 2.48 | 2.2 | 3.50 | 4.90 | 4.90 |
| 2940 | Mn–Mn | 2.38 | 2.1 | 3.55 | 4.99 | 4.99 |
| 2290 | Mn–Re | 2.58 | 2.6 | 3.60 | 3.60 | 5.39 |
| 2620 | Mn–Re | 2.58 | 2.7 | 3.70 | 3.92 | 5.88 |
| 2940 | Mn–Re | 2.58 | 2.5 | 3.70 | 3.90 | 5.85 |
| 2290 | Mn–Th | 3.08 | 2.0 | 4.20 | 2.65 | 7.95 |
| 2620 | Mn–Th | 3.08 | 2.3 | 4.20 | 2.85 | 8.56 |
| 2940 | Mn–Th | 2.93 | 2.0 | 4.10 | 2.64 | 7.92 |
| 2290 | Re–Re | 2.62 | 3.2 | 3.65 | 4.04 | 4.04 |
| 2620 | Re–Re | 2.62 | 3.1 | 3.70 | 3.70 | 3.70 |
| 2940 | Re–Re | 2.62 | 2.6 | 3.80 | 3.84 | 3.84 |
| 2290 | Re–Th | 3.12 | 2.2 | 4.30 | 3.00 | 6.00 |
| 2620 | Re–Th | 3.08 | 2.5 | 4.30 | 3.06 | 6.13 |
| 2940 | Re–Th | 3.12 | 2.2 | 4.30 | 2.98 | 5.96 |
| 2290 | Th–Th | 3.58 | 2.5 | 4.80 | 3.99 | 3.99 |
| 2620 | Th–Th | 3.73 | 2.2 | 4.90 | 3.63 | 3.63 |
| 2940 | Th–Th | 3.62 | 1.9 | 4.60 | 3.17 | 3.17 |

## Diffusion

The mean squared displacement of Mn, in Å²:

| Time (ps) | 2290 K | 2620 K | 2940 K |
| --- | --- | --- | --- |
| 0.1 | 0.49 | 0.56 | 0.71 |
| 0.2 | 0.76 | 0.92 | 1.26 |
| 0.3 | 1.01 | 1.26 | 1.80 |
| 0.5 | 1.49 | 1.92 | 2.86 |
| 0.8 | 2.15 | 2.87 | 4.46 |
| 1.1 | 2.81 | 3.82 | 6.06 |
| 1.7 | 4.11 | 5.67 | 9.27 |
| 2.5 | 5.87 | 8.14 | 13.51 |
| 3.8 | 8.86 | 12.08 | 20.18 |
| 5.0 | 12.02 | 15.95 | 26.60 |
| 6.2 | 15.01 | 19.33 | 31.92 |
| 7.5 | 18.00 | 23.43 | 38.22 |
| 8.8 | 20.82 | 27.59 | 45.01 |
| 10.0 | 23.38 | 31.38 | 50.77 |

The mean squared displacement of Re, in Å²:

| Time (ps) | 2290 K | 2620 K | 2940 K |
| --- | --- | --- | --- |
| 0.1 | 0.21 | 0.24 | 0.30 |
| 0.2 | 0.48 | 0.57 | 0.75 |
| 0.3 | 0.67 | 0.84 | 1.17 |
| 0.5 | 0.97 | 1.28 | 1.94 |
| 0.8 | 1.38 | 1.90 | 3.08 |
| 1.1 | 1.79 | 2.47 | 4.21 |
| 1.7 | 2.62 | 3.59 | 6.51 |
| 2.5 | 3.74 | 5.05 | 9.62 |
| 3.8 | 5.57 | 7.27 | 14.49 |
| 5.0 | 7.35 | 9.40 | 19.02 |
| 6.2 | 8.95 | 11.41 | 23.04 |
| 7.5 | 10.63 | 13.53 | 27.74 |
| 8.8 | 12.16 | 15.76 | 33.19 |
| 10.0 | 13.65 | 17.98 | 37.69 |

The mean squared displacement of Th, in Å²:

| Time (ps) | 2290 K | 2620 K | 2940 K |
| --- | --- | --- | --- |
| 0.1 | 0.19 | 0.22 | 0.27 |
| 0.2 | 0.50 | 0.56 | 0.72 |
| 0.3 | 0.68 | 0.78 | 1.06 |
| 0.5 | 0.90 | 1.12 | 1.65 |
| 0.8 | 1.22 | 1.64 | 2.56 |
| 1.1 | 1.57 | 2.17 | 3.44 |
| 1.7 | 2.27 | 3.23 | 5.14 |
| 2.5 | 3.20 | 4.57 | 7.36 |
| 3.8 | 4.66 | 6.64 | 10.78 |
| 5.0 | 5.87 | 8.90 | 13.95 |
| 6.2 | 6.97 | 11.31 | 17.10 |
| 7.5 | 8.23 | 13.80 | 20.33 |
| 8.8 | 9.42 | 16.65 | 23.52 |
| 10.0 | 10.63 | 19.12 | 26.54 |

D is a sixth of the slope between a tenth and four tenths of the run, with an error from resampling the atoms. The table has it in 10⁻⁵ cm²/s, which is a tenth of an Å²/ps.

| Element | 2290 K | 2620 K | 2940 K |
| --- | --- | --- | --- |
| Mn | 3.91 ± 0.27 | 5.13 ± 0.36 | 8.21 ± 0.70 |
| Re | 2.19 ± 0.18 | 2.84 ± 0.18 | 6.18 ± 0.51 |
| Th | 1.62 ± 0.24 | 3.25 ± 0.47 | 4.24 ± 0.45 |

## Viscosity

The viscosity is V/kT times the integral of a shear stress's correlation with itself. Five independent shear stresses were followed, each in two halves of the run, and the error is the standard error of those ten. The table has the integral in mPa s against its upper limit.

| Limit (ps) | 2290 K | 2620 K | 2940 K |
| --- | --- | --- | --- |
| 0.2 | 3.73 ± 0.22 | 3.36 ± 0.17 | 2.80 ± 0.16 |
| 0.4 | 4.83 ± 0.43 | 4.03 ± 0.19 | 3.16 ± 0.26 |
| 0.6 | 5.39 ± 0.61 | 4.25 ± 0.22 | 3.08 ± 0.42 |
| 0.8 | 5.63 ± 0.71 | 4.37 ± 0.22 | 3.38 ± 0.58 |
| 1.0 | 6.00 ± 0.84 | 4.37 ± 0.35 | 3.50 ± 0.75 |
| 1.2 | 5.90 ± 0.93 | 4.40 ± 0.55 | 3.91 ± 0.88 |
| 1.4 | 5.74 ± 1.03 | 4.19 ± 0.71 | 4.20 ± 1.11 |
| 1.6 | 5.72 ± 1.11 | 4.29 ± 0.85 | 4.26 ± 1.32 |
| 1.8 | 5.79 ± 1.21 | 4.60 ± 0.91 | 4.28 ± 1.41 |
| 2.0 | 5.95 ± 1.31 | 5.00 ± 1.02 | 4.39 ± 1.55 |
| 2.2 | 5.65 ± 1.26 | 5.50 ± 1.02 | 4.84 ± 1.72 |
| 2.4 | 5.27 ± 1.11 | 5.81 ± 1.13 | 4.92 ± 1.88 |
| 2.6 | 4.95 ± 1.07 | 5.48 ± 1.27 | 5.01 ± 2.06 |
| 2.8 | 4.61 ± 1.12 | 5.20 ± 1.27 | 5.61 ± 2.20 |
| 3.0 | 4.61 ± 1.16 | 5.08 ± 1.36 | 5.89 ± 2.22 |
| 3.2 | 4.59 ± 1.11 | 5.04 ± 1.43 | 6.18 ± 2.21 |
| 3.4 | 4.40 ± 1.08 | 5.06 ± 1.47 | 6.41 ± 2.35 |
| 3.6 | 3.95 ± 1.04 | 5.02 ± 1.57 | 6.38 ± 2.38 |
| 3.8 | 4.01 ± 1.00 | 5.08 ± 1.71 | 6.60 ± 2.43 |
| 4.0 | 3.67 ± 0.99 | 5.02 ± 1.74 | 6.82 ± 2.53 |

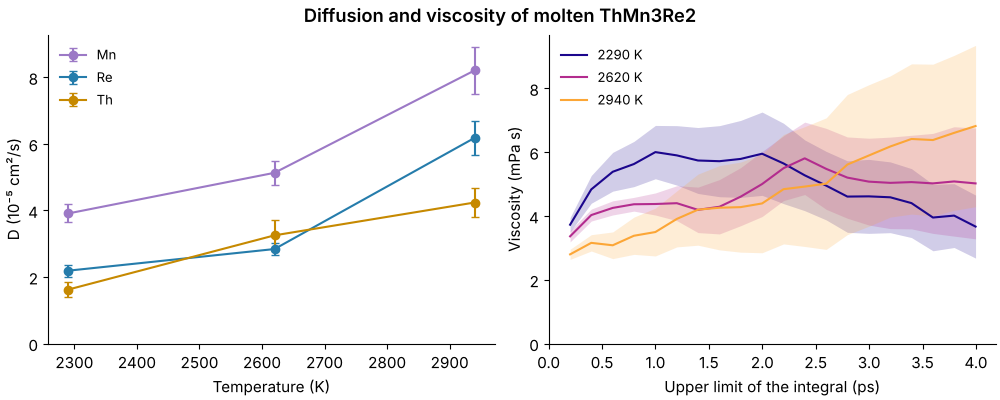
Each element's diffusion coefficient in molten ThMn3Re2 against temperature (left), and the Green–Kubo integral of its shear stress with its standard error (right). Its noise grows with the limit, so a viscosity is read from the first stretch that rises by under 15%, if there is one, and leaves out any later drift.

Noise grows with the limit, so the value taken is the mean over the first stretch, from 0.6, 1, 1.4 or 2 ps to twice that, in which the integral rises by under 15%. Half that stretch's change is added to its error in quadrature. Failing such a stretch the last is used, and gives only a lower limit if the rise is larger than the error. At 2290 K it is 5.73 ± 0.81 mPa s, from 0.6 to 1.2 ps. At 2620 K it is 4.35 ± 0.34 mPa s, from 0.6 to 1.2 ps. At 2940 K it is 5.73 ± 2.46 mPa s, from 2 to 4 ps.
